# Inelastic neutron scattering: LuTiFeIrPt, polymorph F2

LuTiFeIrPt is treated as an alloy, with no charges.

The phonons here are calculated in the learned interatomic potential that was used for the structure search.

A neutron that creates a phonon loses that phonon's energy, so the scattering at each momentum transfer Q maps the spectrum. For one mode of angular frequency ω and eigenvector e, the strength is |Σ b·exp(−Q·U·Q/2)·(Q·e)/√m|²·(n + 1)·ħ/(2ω). Σ runs over the primitive cell's N atoms, b is the natural element's coherent scattering length in pymatgen's table, U the atom's mean square displacement, m its mass and n the mode's occupation. The dynamical matrix is taken at Q with the atoms' positions in its phases, so e already holds the phase factor through which the atoms interfere. S(Q, E) is the sum of the strengths in an energy bin, averaged over the directions of Q, and divided by N and by the bin's width. Modes under 0.1 THz are left out.

Polymorph F2 is an ensemble of orderings. This covers ordering F2-1 (P-1, 40 atoms) and ordering F2-87 (C2, 40 atoms), which stand for 67% and 32% of its weight at 300 K, each for itself and for any uncalculated orderings that are assigned to it.

## Ordering F2-1

The phonons are the learned potential's, from a supercell of 2680 atoms. In each of 40 shells of Q, 0.25 1/Å thick, 100 vectors were drawn at random. The table gives S(Q, E) in thousandths of fm² per meV and atom, averaged over ranges of Q in 1/Å. Empty rows are skipped. Below the optical modes the scattering comes from few of the vectors, and is the least sure. Warming fills the low modes, but its thermal factor also weakens every one-phonon line, so the warm spectrum can lie under the cold one at high energies.

| Energy (meV) | 20 K, Q 0 to 2 | 20 K, Q 2 to 4 | 20 K, Q 4 to 6 | 20 K, Q 6 to 8 | 20 K, Q 8 to 10 | 300 K, Q 2 to 10 |
| --- | --- | --- | --- | --- | --- | --- |
| 0.0 to 1.2 | 0.2 | 1.2 | 1.3 | 0.4 | 197.7 | 447.3 |
| 1.2 to 2.4 | 0.8 | 4.6 | 24.6 | 33.9 | 51.7 | 210.3 |
| 2.4 to 3.6 | 0.9 | 7.6 | 28.4 | 68.6 | 88.2 | 281.9 |
| 3.6 to 4.8 | 1.4 | 9.7 | 41.1 | 85.9 | 142.9 | 315.4 |
| 4.8 to 6.0 | 1.9 | 30.0 | 88.8 | 159.7 | 270.2 | 511.2 |
| 6.0 to 7.2 | 2.6 | 36.8 | 114.3 | 185.4 | 295.1 | 511.1 |
| 7.2 to 8.4 | 3.6 | 44.7 | 128.1 | 225.4 | 346.0 | 521.0 |
| 8.4 to 9.6 | 3.6 | 40.9 | 112.3 | 207.2 | 332.9 | 434.4 |
| 9.6 to 10.8 | 3.7 | 43.2 | 116.5 | 223.7 | 339.5 | 415.4 |
| 10.8 to 12.0 | 5.2 | 51.7 | 139.6 | 250.9 | 425.0 | 465.6 |
| 12.0 to 13.2 | 4.5 | 44.6 | 105.1 | 196.3 | 309.3 | 331.0 |
| 13.2 to 14.4 | 4.4 | 35.5 | 86.2 | 163.0 | 249.0 | 250.6 |
| 14.4 to 15.6 | 5.6 | 33.3 | 84.3 | 157.0 | 252.6 | 230.4 |
| 15.6 to 16.8 | 4.8 | 26.0 | 65.5 | 115.8 | 198.5 | 168.3 |
| 16.8 to 18.0 | 3.6 | 18.7 | 46.8 | 85.6 | 141.8 | 116.1 |
| 18.0 to 19.2 | 1.4 | 9.7 | 22.5 | 44.5 | 79.1 | 60.3 |
| 19.2 to 20.4 | 3.1 | 21.6 | 52.1 | 104.5 | 167.6 | 130.2 |
| 20.4 to 21.6 | 2.5 | 12.8 | 31.9 | 54.5 | 100.3 | 71.4 |
| 21.6 to 22.8 | 3.7 | 18.6 | 45.7 | 96.3 | 144.7 | 106.2 |
| 22.8 to 24.0 | 1.7 | 12.2 | 28.4 | 47.8 | 83.0 | 57.8 |
| 24.0 to 25.2 | 3.7 | 20.9 | 55.1 | 108.1 | 162.8 | 113.3 |
| 25.2 to 26.4 | 1.5 | 13.9 | 33.7 | 67.7 | 95.6 | 67.3 |
| 26.4 to 27.6 | 1.3 | 13.8 | 35.1 | 55.4 | 98.2 | 62.7 |
| 27.6 to 28.8 | 1.9 | 16.4 | 42.9 | 78.7 | 131.2 | 81.5 |
| 28.8 to 30.0 | 2.1 | 15.0 | 40.6 | 69.2 | 113.2 | 70.8 |
| 30.0 to 31.2 | 1.6 | 8.5 | 23.2 | 44.0 | 60.6 | 40.1 |
| 31.2 to 32.3 | 0.7 | 3.6 | 10.3 | 22.3 | 29.3 | 19.0 |
| 32.3 to 33.5 | 0.6 | 2.0 | 8.2 | 16.8 | 22.5 | 14.0 |
| 34.7 to 35.9 | 0.4 | 3.6 | 9.7 | 20.2 | 29.1 | 17.5 |
| 35.9 to 37.1 | 0.8 | 8.9 | 25.4 | 43.0 | 72.0 | 41.2 |
| 37.1 to 38.3 | 0.6 | 5.3 | 13.1 | 29.1 | 44.4 | 24.6 |
| 38.3 to 39.5 | 0.7 | 6.7 | 17.1 | 36.3 | 55.6 | 30.8 |
| 39.5 to 40.7 | 0.4 | 1.9 | 4.8 | 10.5 | 18.8 | 9.6 |
| 40.7 to 41.9 | 0.3 | 1.4 | 3.8 | 8.2 | 10.6 | 6.3 |
| 41.9 to 43.1 | 0.8 | 3.8 | 9.8 | 20.5 | 35.6 | 18.0 |
| 43.1 to 44.3 | 0.9 | 3.2 | 11.4 | 24.7 | 26.3 | 17.0 |
| 44.3 to 45.5 | 1.5 | 3.6 | 14.1 | 27.5 | 44.0 | 22.7 |
| 45.5 to 46.7 | 1.3 | 2.4 | 9.8 | 21.4 | 27.3 | 15.4 |

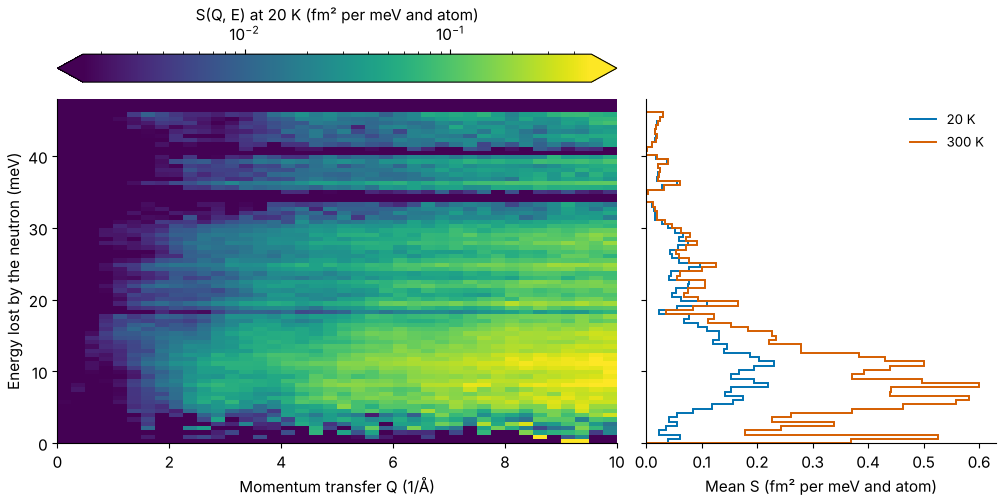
The coherent one-phonon scattering by a powder of ordering F2-1 at 20 K (left, on a logarithmic scale), and its mean over Q from 2 to 10 1/Å at two temperatures (right). The speckle comes from sampling 100 vectors in each shell of Q.

These are the peaks of the mean spectrum at 20 K. A peak is a bin, 0.60 meV wide, that stands over three combined standard errors above the dip between it and any higher one. The search starts after the first bin that lies wholly above 0.1 THz, and at most the ten highest are listed.

| Energy (meV) | THz | S (fm² per meV and atom) | Standard error of S over ten batches of directions |
| --- | --- | --- | --- |
| 6.3 | 1.52 | 0.1738 | ±0.0073 |
| 8.1 | 1.96 | 0.2197 | ±0.0037 |
| 11.1 | 2.68 | 0.2296 | ±0.0032 |
| 15.3 | 3.69 | 0.1321 | ±0.0019 |
| 19.5 | 4.71 | 0.1094 | ±0.0031 |
| 22.5 | 5.43 | 0.0764 | ±0.0014 |
| 24.9 | 6.01 | 0.0971 | ±0.0018 |
| 27.9 | 6.74 | 0.0752 | ±0.0013 |
| 36.2 | 8.76 | 0.0552 | ±0.0016 |
| 39.2 | 9.49 | 0.0375 | ±0.0013 |

## Ordering F2-87

The phonons are the learned potential's, from a supercell of 2680 atoms. In each of 40 shells of Q, 0.25 1/Å thick, 100 vectors were drawn at random. The table gives S(Q, E) in thousandths of fm² per meV and atom, averaged over ranges of Q in 1/Å. Empty rows are skipped. Below the optical modes the scattering comes from few of the vectors, and is the least sure. Warming fills the low modes, but its thermal factor also weakens every one-phonon line, so the warm spectrum can lie under the cold one at high energies.

| Energy (meV) | 20 K, Q 0 to 2 | 20 K, Q 2 to 4 | 20 K, Q 4 to 6 | 20 K, Q 6 to 8 | 20 K, Q 8 to 10 | 300 K, Q 2 to 10 |
| --- | --- | --- | --- | --- | --- | --- |
| 0.0 to 1.2 | 0.0 | 0.7 | 0.8 | 22.9 | 2.0 | 61.5 |
| 1.2 to 2.4 | 0.8 | 5.7 | 6.6 | 36.5 | 29.5 | 141.7 |
| 2.4 to 3.6 | 1.2 | 8.5 | 37.5 | 51.6 | 100.1 | 281.2 |
| 3.6 to 4.8 | 1.6 | 18.5 | 53.6 | 109.1 | 222.4 | 437.3 |
| 4.8 to 6.0 | 2.1 | 28.7 | 82.8 | 173.5 | 261.7 | 501.5 |
| 6.0 to 7.2 | 2.9 | 36.9 | 106.1 | 198.8 | 313.5 | 515.0 |
| 7.2 to 8.4 | 3.7 | 41.2 | 115.4 | 209.8 | 330.9 | 481.5 |
| 8.4 to 9.6 | 3.6 | 46.3 | 115.8 | 218.1 | 336.6 | 445.8 |
| 9.6 to 10.8 | 3.7 | 41.8 | 110.1 | 207.2 | 311.1 | 382.2 |
| 10.8 to 12.0 | 5.5 | 53.4 | 144.2 | 251.9 | 418.2 | 462.5 |
| 12.0 to 13.2 | 4.4 | 42.1 | 113.3 | 204.3 | 318.6 | 338.8 |
| 13.2 to 14.4 | 3.7 | 33.4 | 82.7 | 161.2 | 248.3 | 243.9 |
| 14.4 to 15.6 | 5.8 | 33.8 | 86.2 | 159.5 | 259.4 | 233.3 |
| 15.6 to 16.8 | 5.1 | 25.8 | 65.3 | 120.0 | 210.1 | 172.5 |
| 16.8 to 18.0 | 3.6 | 21.0 | 52.8 | 90.3 | 157.4 | 126.4 |
| 18.0 to 19.2 | 0.8 | 6.8 | 18.3 | 31.8 | 52.9 | 42.3 |
| 19.2 to 20.4 | 3.1 | 23.2 | 52.9 | 100.5 | 163.4 | 128.1 |
| 20.4 to 21.6 | 2.9 | 12.8 | 32.6 | 62.7 | 97.4 | 73.3 |
| 21.6 to 22.8 | 3.5 | 19.2 | 45.1 | 92.8 | 141.8 | 103.5 |
| 22.8 to 24.0 | 1.9 | 11.7 | 30.7 | 53.5 | 91.2 | 62.8 |
| 24.0 to 25.2 | 3.1 | 20.2 | 54.3 | 100.1 | 163.0 | 109.6 |
| 25.2 to 26.4 | 1.6 | 13.7 | 36.3 | 71.4 | 113.1 | 74.0 |
| 26.4 to 27.6 | 1.5 | 13.2 | 32.4 | 61.5 | 98.7 | 63.1 |
| 27.6 to 28.8 | 2.0 | 16.7 | 41.6 | 73.3 | 113.7 | 74.4 |
| 28.8 to 30.0 | 2.3 | 16.1 | 41.3 | 80.4 | 128.3 | 78.3 |
| 30.0 to 31.1 | 1.2 | 7.2 | 19.5 | 36.4 | 50.5 | 33.3 |
| 31.1 to 32.3 | 0.7 | 4.1 | 10.8 | 19.0 | 32.1 | 18.9 |
| 32.3 to 33.5 | 0.7 | 2.2 | 7.8 | 15.2 | 21.9 | 13.3 |
| 33.5 to 34.7 | 0.0 | 0.1 | 0.1 | 0.3 | 0.5 | 0.2 |
| 34.7 to 35.9 | 0.4 | 3.7 | 9.9 | 18.4 | 25.5 | 16.0 |
| 35.9 to 37.1 | 1.0 | 9.0 | 23.9 | 47.2 | 71.6 | 41.6 |
| 37.1 to 38.3 | 0.6 | 5.3 | 14.4 | 26.4 | 42.7 | 23.8 |
| 38.3 to 39.5 | 0.7 | 6.7 | 17.9 | 33.8 | 54.5 | 30.0 |
| 39.5 to 40.7 | 0.3 | 2.0 | 5.6 | 11.7 | 16.0 | 9.4 |
| 40.7 to 41.9 | 0.2 | 1.3 | 3.6 | 8.7 | 12.3 | 6.7 |
| 41.9 to 43.1 | 0.8 | 3.7 | 10.7 | 18.4 | 30.1 | 16.4 |
| 43.1 to 44.3 | 0.9 | 2.7 | 11.4 | 22.1 | 31.7 | 17.4 |
| 44.3 to 45.5 | 1.6 | 4.7 | 15.6 | 33.6 | 47.1 | 25.6 |
| 45.5 to 46.7 | 1.3 | 1.7 | 7.6 | 18.1 | 21.8 | 12.4 |

These are the peaks of the mean spectrum at 20 K. A peak is a bin, 0.60 meV wide, that stands over three combined standard errors above the dip between it and any higher one. The search starts after the first bin that lies wholly above 0.1 THz, and at most the ten highest are listed.

| Energy (meV) | THz | S (fm² per meV and atom) | Standard error of S over ten batches of directions |
| --- | --- | --- | --- |
| 8.1 | 1.96 | 0.2033 | ±0.0038 |
| 11.1 | 2.68 | 0.2353 | ±0.0068 |
| 15.3 | 3.69 | 0.1414 | ±0.0032 |
| 17.7 | 4.27 | 0.0948 | ±0.0026 |
| 19.5 | 4.71 | 0.1112 | ±0.0025 |
| 22.5 | 5.43 | 0.0780 | ±0.0009 |
| 24.9 | 6.01 | 0.0953 | ±0.0023 |
| 27.9 | 6.74 | 0.0704 | ±0.0017 |
| 29.1 | 7.03 | 0.0687 | ±0.0015 |
| 36.2 | 8.76 | 0.0493 | ±0.0012 |

## Limits

The bars cover the sampling alone. Incoherent scattering, absorption, scattering by several phonons and the modes' widths are left out, as is which Q and E an instrument can reach. Neutrons are strongly absorbed by natural Ir, and that absorption is left out. The potential has no spins, and magnetic scattering is left out.
